# Absorption with the atoms in motion: Ba5Mg4Br18, polymorph S1

The nominal charges in Ba5Mg4Br18 are Ba +2, Mg +2 and Br -1.

## Absorption with the atoms in motion, of Ba5Mg4Br18 in polymorph S1

Structure: S1 (P1), 27 atoms

Displacing a supercell's atoms lets light drive transitions that the static crystal forbids, by momentum or by symmetry, and it shifts and smears the allowed ones. So the independent-particle spectrum of the main supercell of 54 atoms, from the calculation of the gap against temperature, is compared at rest and as displaced for 300 K. Each is VASP's, in r²SCAN+rVV10 at the held density, on a 2×3×2 mesh of 6 distinct wave vectors, with Gaussians of 0.1 eV. It is used up to 6.41 eV, within which the empty bands cover every transition. The density comes from one wave vector and the mesh need not have the crystal's symmetry, so directions that should be alike can differ a little.

### At rest

The least gap on the mesh is 5.0340 eV. VASP printed these diagonal components:

```
  frequency dependent IMAGINARY DIELECTRIC FUNCTION (independent particle, no local field effects) density-density
     E(ev)      X         Y         Z
    4.000000    0.000000    0.000000    0.000000
    4.100000    0.000000    0.000000    0.000000
    4.200000    0.000000    0.000000    0.000000
    4.300000    0.000000    0.000000    0.000000
    4.400000    0.000000    0.000000    0.000000
    4.500000    0.000000    0.000000    0.000000
    4.600000    0.000000    0.000000    0.000000
    4.700000    0.000000    0.000000    0.000000
    4.800000    0.000003    0.000000    0.000001
    4.900000    0.000740    0.000031    0.000167
    5.000000    0.024492    0.001579    0.005603
    5.100000    0.136536    0.028529    0.035602
    5.200000    0.237353    0.136758    0.093459
    5.300000    0.285005    0.169513    0.204467
    5.400000    0.532995    0.257277    0.507024
    5.500000    0.696544    0.406000    0.600966
    5.600000    0.792042    0.522203    0.780286
    5.700000    1.044913    0.788869    1.072692
    5.800000    1.587968    1.272859    1.395091
    5.900000    2.007299    1.528943    1.638402
    6.000000    2.442229    1.987041    1.936446
    6.100000    3.005123    2.587376    2.298481
    6.200000    3.608951    3.093697    2.849742
    6.300000    4.177108    3.495376    3.564471
    6.400000    4.662288    4.045516    4.224381
```

### At 300 K, pattern 1, forward

The least gap on the mesh is 4.8887 eV. VASP printed these diagonal components:

```
  frequency dependent IMAGINARY DIELECTRIC FUNCTION (independent particle, no local field effects) density-density
     E(ev)      X         Y         Z
    4.000000    0.000000    0.000000    0.000000
    4.100000    0.000000    0.000000    0.000000
    4.200000    0.000000    0.000000    0.000000
    4.300000    0.000000    0.000000    0.000000
    4.400000    0.000000    0.000000    0.000000
    4.500000    0.000000    0.000000    0.000000
    4.600000    0.000002    0.000000    0.000001
    4.700000    0.000499    0.000081    0.000211
    4.800000    0.016270    0.003498    0.007618
    4.900000    0.091029    0.030040    0.048714
    5.000000    0.179926    0.083898    0.116618
    5.100000    0.290726    0.130647    0.244049
    5.200000    0.438334    0.238976    0.382517
    5.300000    0.591946    0.370826    0.513237
    5.400000    0.642329    0.484273    0.706642
    5.500000    0.780824    0.640795    0.832148
    5.600000    1.071554    0.886375    0.992267
    5.700000    1.450168    1.099021    1.222106
    5.800000    1.912913    1.413648    1.483966
    5.900000    2.369832    1.976058    1.773303
    6.000000    2.850422    2.497939    2.236033
    6.100000    3.229123    2.892312    2.821283
    6.200000    3.674343    3.247434    3.404369
    6.300000    4.304755    3.648807    3.899255
    6.400000    4.665049    4.021569    4.386956
```

### At 300 K, pattern 1, reversed

The least gap on the mesh is 4.7483 eV. VASP printed these diagonal components:

```
  frequency dependent IMAGINARY DIELECTRIC FUNCTION (independent particle, no local field effects) density-density
     E(ev)      X         Y         Z
    4.000000    0.000000    0.000000    0.000000
    4.100000    0.000000    0.000000    0.000000
    4.200000    0.000000    0.000000    0.000000
    4.300000    0.000000    0.000000    0.000000
    4.400000    0.000000    0.000000    0.000000
    4.500000    0.000012    0.000001    0.000002
    4.600000    0.001213    0.000076    0.000176
    4.700000    0.021186    0.001055    0.002747
    4.800000    0.085808    0.004225    0.014985
    4.900000    0.122172    0.013736    0.030187
    5.000000    0.125057    0.058897    0.031519
    5.100000    0.264811    0.152236    0.114213
    5.200000    0.402306    0.218017    0.383005
    5.300000    0.590446    0.326841    0.644630
    5.400000    0.798484    0.425447    0.662647
    5.500000    1.007002    0.583584    0.814713
    5.600000    1.165176    0.755455    1.160557
    5.700000    1.462107    1.074823    1.383543
    5.800000    1.829894    1.471600    1.590710
    5.900000    2.166803    1.876137    1.925050
    6.000000    2.773036    2.382932    2.435669
    6.100000    3.479680    2.893817    2.916084
    6.200000    4.056182    3.373036    3.407208
    6.300000    4.385107    3.699103    3.883215
    6.400000    4.738031    4.008309    4.261297
```

### At 300 K, pattern 2, forward

The least gap on the mesh is 4.8052 eV. VASP printed these diagonal components:

```
  frequency dependent IMAGINARY DIELECTRIC FUNCTION (independent particle, no local field effects) density-density
     E(ev)      X         Y         Z
    4.000000    0.000000    0.000000    0.000000
    4.100000    0.000000    0.000000    0.000000
    4.200000    0.000000    0.000000    0.000000
    4.300000    0.000000    0.000000    0.000000
    4.400000    0.000000    0.000000    0.000000
    4.500000    0.000000    0.000001    0.000001
    4.600000    0.000096    0.000149    0.000201
    4.700000    0.003145    0.005118    0.006840
    4.800000    0.015990    0.027894    0.035999
    4.900000    0.031006    0.043216    0.055458
    5.000000    0.078351    0.060301    0.097209
    5.100000    0.215345    0.121470    0.219896
    5.200000    0.404914    0.212114    0.357417
    5.300000    0.651279    0.309084    0.483268
    5.400000    0.896903    0.482214    0.723870
    5.500000    1.065456    0.780136    0.977193
    5.600000    1.326713    1.081562    1.133794
    5.700000    1.574960    1.376453    1.426718
    5.800000    1.963281    1.622016    1.816105
    5.900000    2.490380    1.930141    2.139209
    6.000000    2.984645    2.366458    2.456238
    6.100000    3.425267    2.869851    2.778526
    6.200000    3.985358    3.478292    3.309266
    6.300000    4.395119    3.946357    3.999289
    6.400000    4.656317    4.293469    4.428222
```

### At 300 K, pattern 2, reversed

The least gap on the mesh is 4.6371 eV. VASP printed these diagonal components:

```
  frequency dependent IMAGINARY DIELECTRIC FUNCTION (independent particle, no local field effects) density-density
     E(ev)      X         Y         Z
    4.000000    0.000000    0.000000    0.000000
    4.100000    0.000000    0.000000    0.000000
    4.200000    0.000000    0.000000    0.000000
    4.300000    0.000000    0.000000    0.000000
    4.400000    0.000021    0.000010    0.000006
    4.500000    0.002272    0.001002    0.000580
    4.600000    0.035815    0.014018    0.008607
    4.700000    0.098680    0.038053    0.026913
    4.800000    0.148094    0.060248    0.051972
    4.900000    0.176049    0.070168    0.078249
    5.000000    0.230530    0.125140    0.174344
    5.100000    0.364632    0.198794    0.327591
    5.200000    0.515627    0.277846    0.469915
    5.300000    0.635362    0.428689    0.610436
    5.400000    0.792972    0.612588    0.813835
    5.500000    1.070883    0.790066    1.047729
    5.600000    1.355966    0.977590    1.211751
    5.700000    1.705783    1.200649    1.395499
    5.800000    2.108293    1.524118    1.656591
    5.900000    2.618441    1.966438    2.035498
    6.000000    2.835131    2.483478    2.528368
    6.100000    3.219648    2.863574    2.882019
    6.200000    3.570082    3.289400    3.174547
    6.300000    3.780022    3.625642    3.581366
    6.400000    4.109294    3.953795    3.894206
```

### The onset and the weight

VASP's data file has the same curves more finely. Averaged over the three directions, over steps of 0.02 eV, and over each pair of arrangements, they are:

```
E (eV), at rest, pattern 1, pattern 2
4.44 0.0000 0.0000 0.0001
4.46 0.0000 0.0000 0.0001
4.48 0.0000 0.0000 0.0003
4.50 0.0000 0.0000 0.0007
4.52 0.0000 0.0000 0.0013
4.54 0.0000 0.0000 0.0024
4.56 0.0000 0.0000 0.0042
4.58 0.0000 0.0001 0.0066
4.60 0.0000 0.0003 0.0098
4.62 0.0000 0.0005 0.0136
4.64 0.0000 0.0009 0.0177
4.66 0.0000 0.0017 0.0218
4.68 0.0000 0.0028 0.0258
4.70 0.0000 0.0043 0.0298
4.72 0.0000 0.0065 0.0340
4.74 0.0000 0.0092 0.0389
4.76 0.0000 0.0127 0.0445
4.78 0.0000 0.0170 0.0506
4.80 0.0000 0.0221 0.0567
4.82 0.0000 0.0281 0.0620
4.84 0.0000 0.0348 0.0663
4.86 0.0000 0.0419 0.0695
4.88 0.0001 0.0490 0.0723
4.90 0.0003 0.0560 0.0758
4.92 0.0008 0.0628 0.0809
4.94 0.0017 0.0698 0.0884
4.96 0.0033 0.0778 0.0987
4.98 0.0062 0.0874 0.1118
5.00 0.0107 0.0995 0.1278
5.02 0.0173 0.1144 0.1464
5.04 0.0263 0.1321 0.1674
5.06 0.0377 0.1525 0.1904
5.08 0.0514 0.1751 0.2153
5.10 0.0670 0.1995 0.2413
5.12 0.0843 0.2255 0.2680
5.14 0.1027 0.2528 0.2947
5.16 0.1216 0.2816 0.3211
5.18 0.1397 0.3120 0.3471
5.20 0.1557 0.3439 0.3730
5.22 0.1686 0.3773 0.3993
5.24 0.1786 0.4113 0.4267
5.26 0.1881 0.4449 0.4557
5.28 0.2006 0.4769 0.4866
5.30 0.2203 0.5061 0.5198
5.32 0.2502 0.5322 0.5554
5.34 0.2903 0.5555 0.5933
5.36 0.3376 0.5770 0.6336
5.38 0.3866 0.5981 0.6761
5.40 0.4320 0.6201 0.7205
5.42 0.4699 0.6444 0.7664
5.44 0.5000 0.6718 0.8134
5.46 0.5242 0.7029 0.8609
5.48 0.5459 0.7379 0.9083
5.50 0.5680 0.7767 0.9552
5.52 0.5916 0.8187 1.0013
5.54 0.6167 0.8631 1.0464
5.56 0.6426 0.9093 1.0910
5.58 0.6695 0.9567 1.1357
5.60 0.6985 1.0054 1.1814
5.62 0.7323 1.0556 1.2289
5.64 0.7743 1.1079 1.2790
5.66 0.8271 1.1630 1.3321
5.68 0.8922 1.2211 1.3881
5.70 0.9695 1.2821 1.4468
5.72 1.0565 1.3458 1.5081
5.74 1.1497 1.4114 1.5719
5.76 1.2440 1.4787 1.6386
5.78 1.3348 1.5472 1.7084
5.80 1.4180 1.6172 1.7820
5.82 1.4917 1.6892 1.8593
5.84 1.5561 1.7639 1.9402
5.86 1.6138 1.8425 2.0241
5.88 1.6686 1.9260 2.1099
5.90 1.7252 2.0149 2.1967
5.92 1.7875 2.1095 2.2831
5.94 1.8581 2.2094 2.3682
5.96 1.9380 2.3136 2.4511
5.98 2.0266 2.4209 2.5312
6.00 2.1222 2.5293 2.6090
6.02 2.2222 2.6369 2.6854
6.04 2.3241 2.7422 2.7619
6.06 2.4263 2.8441 2.8403
6.08 2.5281 2.9426 2.9217
6.10 2.6305 3.0387 3.0067
6.12 2.7348 3.1340 3.0950
6.14 2.8424 3.2301 3.1861
6.16 2.9538 3.3279 3.2792
6.18 3.0683 3.4273 3.3734
6.20 3.1841 3.5270 3.4677
6.22 3.2994 3.6250 3.5608
6.24 3.4130 3.7193 3.6507
6.26 3.5247 3.8083 3.7357
6.28 3.6352 3.8916 3.8148
6.30 3.7457 3.9698 3.8876
6.32 3.8570 4.0446 3.9555
6.34 3.9696 4.1179 4.0205
6.36 4.0833 4.1919 4.0853
6.38 4.1972 4.2680 4.1523
```

Each is summed from zero, a row standing for 0.01 eV on either side, and the table gives the photon energy by which the area reaches each value. Areas are used since the mesh leaves spikes in the curve itself.

| Area under ε₂ from zero (eV) | Reached at rest by (eV) | At 300 K, pattern 1 (eV) | At 300 K, pattern 2 (eV) | Shift (meV) |
| --- | --- | --- | --- | --- |
| 0.01 | 5.165 | 4.970 | 4.854 | −253 ± 58 |
| 0.03 | 5.284 | 5.114 | 5.047 | −204 ± 34 |
| 0.1 | 5.471 | 5.306 | 5.267 | −184 ± 19 |
| 0.3 | 5.738 | 5.589 | 5.539 | −174 ± 25 |
| 1 | 6.113 | 6.009 | 5.961 | −128 ± 24 |

The area in each window, in eV, shows how the motion changes the absorption there.

| Window (eV) | At rest | At 300 K |
| --- | --- | --- |
| 4.5 to 5.0 | 0.0004 | 0.0178 ± 0.0051 |
| 5.0 to 5.5 | 0.1157 | 0.2241 ± 0.0144 |
| 5.5 to 6.0 | 0.6126 | 0.7961 ± 0.0416 |

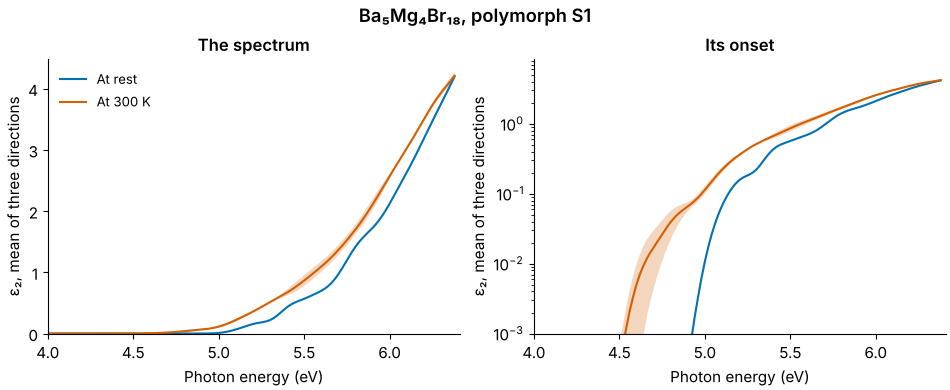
The imaginary part of the permittivity in a supercell of 54 atoms, at rest and displaced as at 300 K, on a linear and a logarithmic scale. The shading spans the two pairs of arrangements. Both curves have the same Gaussian smearing of 0.1 eV.

### Limits

The mesh's least gap at rest is 5.03 eV, against 4.77 eV at the wave vectors where the gap's shift is followed. A mesh this coarse can leave false peaks in either curve, and no finer one was tried.

The smallest areas can follow the smearing's tail and each arrangement's outermost levels, whose least gaps on the mesh are 4.89, 4.75, 4.81 and 4.64 eV. Those depend on the supercell's size, so these shifts aren't the gap's.

Electrons and holes don't interact, the gap is that of r²SCAN+rVV10, and spin–orbit coupling, thermal expansion and polar waves longer than the supercell are left out.

The bars are half the difference between two pairs of arrangements, and at least one in the last digit. They cover sampling alone, and two pairs can agree by chance.

The displacements are those of PET-MAD's harmonic phonons, and DFT's restoring work on them is 1.04 times the harmonic one.

### Wall time and hardware

VASP, r²SCAN+rVV10, self-consistent density and optical spectrum of a supercell of 54 atoms: 5 min of wall time in one run, on 60 virtual x86-64 CPUs of shared hosts, with one rank on each or on every other one
VASP, r²SCAN+rVV10, self-consistent density and optical spectrum of a supercell of 54 atoms: a median of 13.5 min of wall time each (11 to 19 over 4 runs, to the nearest minute), on 16 virtual x86-64 CPUs of shared hosts
